# Isotope shifts of the vibrations: K3CrB2O6, polymorph S2

The nominal charges in K3CrB2O6 are K +1, Cr +3, B +3 and O -2.

The modes are from r²SCAN+rVV10 with a Hubbard U of 3.67 eV on Cr, in our DFT code. The log of the vibrations tells of the spins and the U.

Changing an isotope changes the masses and leaves the force constants alone, so the shifts show which atoms each line belongs to. The dynamical matrix was built again from the force constants that were calculated for the vibrations at Γ, with each of the elements below in turn given another mass, and modes were paired by the overlap of their eigenvectors. A star marks a pair whose squared overlap is under 0.7, where the new mass mixes neighbouring modes and the shift means little. The masses are physical constants.

| Element | Usual mass (amu) | Substituted mass (amu) |
| --- | --- | --- |
| B | 10.810 | 10.013 |
| O | 15.999 | 17.999 |
| K | 39.098 | 40.962 |
| Cr | 51.996 | 53.939 |

| cm⁻¹ | Symmetry | B's share (%), and shift with ¹⁰B (cm⁻¹) | O's share (%), and shift with ¹⁸O (cm⁻¹) | K's share (%), and shift with ⁴¹K (cm⁻¹) | Cr's share (%), and shift with ⁵⁴Cr (cm⁻¹) |
| --- | --- | --- | --- | --- | --- |
| 60.3 | A′ | 5, 0.11 | 25, -0.94 | 68, -0.96 | 2, -0.02 |
| 69.0 | A″ | 2, 0.05 | 27, -1.17 | 62, -1.00 | 9, -0.12 |
| 85.2 | A′ | 2, 0.05 | 13, -0.70 | 82, -1.61 | 3, -0.05 |
| 97.8 | A″ | 3, 0.09 | 21, -1.33 | 68, -1.55 | 9, -0.16 |
| 104.6 | A″ | 6, 0.25 | 58, -3.67 | 31, -0.80 | 5, -0.09 |
| 105.1 | A′ | 5, 0.21 | 31, -2.01 | 61, -1.51 | 2, -0.05 |
| 111.0 | A″ | 1, 0.06 | 33, -1.97 | 57, -1.44 | 8, -0.17 |
| 128.8 | A″ | 1, 0.03 | 9, -0.74 | 83, -2.48 | 7, -0.17 |
| 135.1 | A′ | 1, 0.03 | 9, -0.72 | 90, -2.81 | 0, -0.01 |
| 144.0 | A″ | 2, 0.09 | 14, -1.25 | 74, -2.47 | 10, -0.28 |
| 145.2 | A′ | 1, 0.03 | 42, -4.04 | 57, -2.00 | 0, -0.01 |
| 147.2 | A″ | 1, 0.05 | 10, -0.95 | 84, -2.86 | 5, -0.13 |
| 153.7 | A′ | 5, 0.26 | 33, -2.98 | 62, -2.25 | 1, -0.02 |
| 155.9 | A″ | 4, 0.21 | 20, -1.98 | 71, -2.55 | 6, -0.17 |
| 159.4 | A′ | 1, 0.08 | 12, -0.97 | 84, -3.02 | 3, -0.08 |
| 170.3 | A″ | 2, 0.13 | 15, -1.59 | 76, -3.01 | 7, -0.21 |
| 178.4 | A′ | 4, 0.25 | 23, -2.25 | 72, -2.94 | 1, -0.04 |
| 183.5 | A″ | 4, 0.26 | 34, -4.52 | 58, -2.60 | 4, -0.13 |
| 187.4 | A′ | 1, 0.10 | 32, -3.55 | 63, -2.73 | 4, -0.13 |
| 192.3 | A″ | 5, 0.33 | 45, -4.16 | 45, -1.90 | 6, -0.20 |
| 199.4 | A′ | 4, 0.31 | 21, -2.57 | 61, -2.82 | 13, -0.49 |
| 206.9 | A″ | 1, 0.10 | 27, -3.25 | 62, -2.89 | 9, -0.35 |
| 207.3 | A′ | 4, 0.32 | 31, -4.16 | 49, -2.34 | 16, -0.61 |
| 213.2 | A′ | 10, 0.78 | 60, -6.89 | 27, -1.24 | 3, -0.11 |
| 223.9 | A″ | 3, 0.28 | 39, -5.03 | 42, -2.14 | 16, -0.66 |
| 245.5 | A′ | 4, 0.33 | 72, -10.06 | 14, -0.77 | 10, -0.46 |
| 250.4 | A″ | 4, 0.33 | 86, -12.17 | 10, -0.53 | 1, -0.05 |
| 255.0 | A′ | 7, 0.67 | 76, -11.28 | 6, -0.36 | 11, -0.51 |
| 269.5 | A″ | 12, 1.20 | 76, -11.93 | 9, -0.57 | 2, -0.10 |
| 281.6 | A″ | 12, 1.24 | 69, -11.18 | 11, -0.71 | 7, -0.38 |
| 282.8 | A′ | 9, 0.95 | 79, -12.70 | 6, -0.38 | 6, -0.33 |
| 292.0 | A″ | 10, 1.06 | 83, -13.97 | 5, -0.29 | 3, -0.15 |
| 314.9 | A″ | 10, 1.25 | 82, -14.80 | 4, -0.31 | 3, -0.18 |
| 319.2 | A′ | 8, 0.95 | 56, -9.53* | 2, -0.15 | 34, -2.04 |
| 323.9 | A′ | 3, 0.32 | 90, -18.24* | 5, -0.33 | 3, -0.14 |
| 342.0 | A″ | 9, 1.15 | 84, -16.53 | 3, -0.20 | 5, -0.30 |
| 347.3 | A′ | 1, 0.12 | 95, -18.99 | 2, -0.17 | 1, -0.09 |
| 357.0 | A′ | 7, 0.95 | 78, -16.37 | 2, -0.17 | 13, -0.83 |
| 374.9 | A′ | 11, 1.56 | 60, -12.12 | 2, -0.13 | 27, -1.81 |
| 392.8 | A″ | 6, 0.88 | 61, -14.43 | 1, -0.05 | 32, -2.41 |
| 403.7 | A″ | 7, 1.00 | 48, -11.05 | 0, -0.04 | 45, -3.27 |
| 417.3 | A′ | 8, 1.22 | 47, -10.97 | 1, -0.05 | 44, -3.31 |
| 424.4 | A″ | 15, 2.40 | 60, -14.01 | 1, -0.06 | 24, -1.73 |
| 433.8 | A′ | 6, 0.90 | 37, -8.79 | 1, -0.08 | 57, -4.44 |
| 440.5 | A″ | 3, 0.54 | 42, -10.28 | 1, -0.06 | 54, -4.29 |
| 558.9 | A′ | 4, 0.92 | 93, -29.80 | 0, -0.03 | 2, -0.24 |
| 561.4 | A″ | 5, 0.99 | 94, -30.30 | 0, -0.02 | 1, -0.11 |
| 563.3 | A′ | 5, 1.03 | 94, -30.35 | 0, -0.02 | 1, -0.11 |
| 565.2 | A″ | 4, 0.86 | 95, -30.78 | 0, -0.01 | 1, -0.09 |
| 657.8 | A″ | 9, 2.21 | 90, -34.30 | 0, -0.01 | 0, -0.05 |
| 669.7 | A′ | 9, 2.23 | 87, -33.70 | 0, -0.02 | 3, -0.40 |
| 674.0 | A″ | 4, 1.06 | 94, -36.28 | 0, -0.03 | 2, -0.21 |
| 693.1 | A′ | 11, 2.53 | 89, -36.08 | 0, -0.01 | 0, -0.02 |
| 726.6 | A′ | 78, 22.42 | 21, -8.40 | 0, 0.00 | 0, -0.06 |
| 740.6 | A′ | 75, 22.16 | 24, -9.51 | 0, 0.00 | 0, -0.05 |
| 756.3 | A″ | 76, 22.76 | 23, -9.68 | 0, -0.02 | 0, -0.02 |
| 766.8 | A″ | 77, 23.11 | 23, -9.80 | 0, -0.02 | 0, 0.00 |
| 916.3 | A″ | 1, 0.26 | 99, -51.96 | 0, 0.00 | 0, -0.02 |
| 919.3 | A′ | 1, 0.19 | 99, -52.29 | 0, 0.00 | 0, -0.01 |
| 923.3 | A′ | 1, 0.22 | 99, -52.05 | 0, -0.01 | 1, -0.12 |
| 923.4 | A″ | 1, 0.20 | 99, -52.35 | 0, 0.00 | 0, -0.05 |
| 1164.2 | A″ | 72, 32.93 | 28, -17.97 | 0, -0.01 | 0, -0.05 |
| 1168.9 | A′ | 72, 33.31 | 27, -17.66 | 0, -0.01 | 0, -0.06 |
| 1181.1 | A″ | 71, 33.15 | 28, -18.56 | 0, -0.01 | 0, -0.07 |
| 1185.8 | A′ | 73, 33.91 | 27, -17.77 | 0, -0.01 | 0, -0.05 |
| 1310.9 | A′ | 75, 38.42 | 25, -18.24 | 0, 0.00 | 0, -0.07 |
| 1311.8 | A′ | 75, 38.65 | 25, -17.94 | 0, 0.00 | 0, -0.06 |
| 1315.0 | A″ | 76, 39.36 | 23, -16.89 | 0, 0.00 | 1, -0.13 |
| 1411.1 | A″ | 73, 40.67 | 27, -20.85 | 0, -0.01 | 0, 0.00 |

For a small change of mass, or a mode that the element dominates, and unless the mode mixes with a near one of its own symmetry, a shift is close to ω[√(1 − s(1 − m/m′)) − 1], where m and m′ are the two masses and s is the element's share of the kinetic energy. That is exact for a diatomic molecule, and for any mode to first order in the change of mass. For the mode at 923 cm⁻¹ (A″) with ¹⁸O that is 923.4 × [√(1 − 0.991 × 0.1111) − 1] = -52.33 cm⁻¹, against -52.35 from the whole matrix. The shifts are harmonic, and leave out the change of volume and the disorder of a mixture of isotopes.

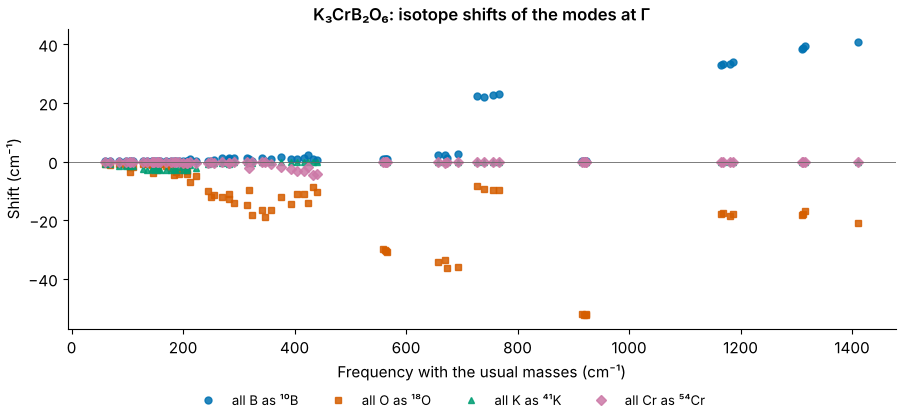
How far each real mode at Γ of polymorph S2 of K3CrB2O6 moves when all atoms of one element are given another isotope's mass.
